# Vibrations at the zone centre, in DFT: Fr5Hg, polymorph S147

Fr5Hg is treated as an alloy, with no charges.

## The relaxed cell

Frequencies are curvatures of the energy at its minimum, and a low one moves a lot with a small error in the structure. So the cell and the atoms were relaxed again with the settings that give the forces: r²SCAN+rVV10 in our DFT code, with projector-augmented waves up to 500 eV and a mesh of 8×8×1 k-points through Γ. All the runs here are without spin polarisation or spin–orbit coupling, so what follows holds for the unpolarised crystal only. Our DFT code's steps follow, between which the energy can also shift slightly as the basis follows the cell. The aim was forces under 0.004 eV/Å and stresses under 0.01 GPa.

| Step | Energy above the lowest (meV/atom) | Largest force component (eV/Å) | Pressure (GPa) |
| --- | --- | --- | --- |
| 1 | 0.101 | 0.0049 | 0.006 |
| 2 | 0.094 | 0.0043 | 0.005 |
| 3 | 0.059 | 0.0030 | -0.004 |
| 4 | 0.050 | 0.0040 | -0.005 |
| 5 | 0.029 | 0.0033 | -0.004 |
| 6 | 0.017 | 0.0011 | -0.001 |
| 7 | 0.009 | 0.0009 | 0.001 |
| 8 | 0.006 | 0.0016 | 0.002 |
| 9 | 0.006 | 0.0012 | 0.002 |
| 10 | 0.008 | 0.0004 | 0.001 |
| 11 | 0.000 | 0.0004 | 0.001 |

Warning: In the relaxation for the vibrations an atom moved by 0.67 Å, so this structure differs from the one that VASP relaxed.

The volume went from 92.842 to 92.907 Å³ per atom. The total energy at rest is -14571.4705 eV per atom, which compares only with runs of the same build and settings. The space group is P-1 and the point group -1. The primitive cell that it returned, averaged over that symmetry, has these vectors, as rows in Å. They fix the Cartesian axes x, y and z of every tensor below:

```
 5.3662  -0.0031   0.0279
 2.6771   4.6575   0.0604
 2.7997   1.2062  44.6190
```

| Atom | Fractional coordinates in the primitive cell |
| --- | --- |
| Hg1 | 0.58485 0.83162 0.66719 |
| Hg2 | 0.25122 0.49784 0.66722 |
| Fr1 | 0.10126 0.34965 0.11708 |
| Fr2 | 0.46808 0.71931 0.01707 |
| Fr3 | 0.36799 0.61016 0.31734 |
| Fr4 | 0.73481 0.97981 0.21733 |
| Fr5 | 0.63414 0.87456 0.51744 |
| Fr6 | 0.00169 0.24177 0.41707 |
| Fr7 | 0.93827 0.18306 0.61417 |
| Fr8 | 0.89780 0.14640 0.72024 |
| Fr9 | 0.83438 0.08769 0.91734 |
| Fr10 | 0.20193 0.45491 0.81697 |

On the 8×8×1 k-mesh, r²SCAN+rVV10 gives this structure no gap. The levels are filled as a metal's, with a Gaussian smearing of 0.1 eV, and the frequencies can depend on both that width and the mesh. The response to an electric field wasn't calculated, as that is done here only for gaps above 0.3 eV.

## Displaced cells and force constants

Each atom that symmetry doesn't relate to an earlier one was moved by 0.015 Å, in as many directions as its site's symmetry needs, and in both senses unless symmetry turns one into the other. That takes 36 cells, where there would be 72 without symmetry. Our DFT code returned these energies in eV (at zero smearing) and forces along x, y and z in eV/Å, with the shifts in Å:

```
at rest; energy -174857.646042
Hg1 0.00038 0.00038 0.00017
Hg2 -0.00038 -0.00038 -0.00017
Fr1 0.00002 -0.00003 0.00008
Fr2 -0.00004 -0.00006 0.00009
Fr3 0.00004 0.00006 -0.00009
Fr4 -0.00002 0.00003 -0.00008
Fr5 0.00017 0.00012 -0.00021
Fr6 0.00004 0.00012 -0.00018
Fr7 -0.00014 0.00027 -0.00019
Fr8 0.00014 -0.00027 0.00019
Fr9 -0.00004 -0.00012 0.00018
Fr10 -0.00017 -0.00012 0.00021

Hg1 moved by 0.01500 -0.00001 0.00008; energy -174857.645873
Hg1 -0.02816 0.00069 -0.00002
Hg2 0.01825 -0.00089 0.00000
Fr1 0.00003 -0.00003 0.00008
Fr2 -0.00005 -0.00005 0.00008
Fr3 0.00005 0.00005 -0.00008
Fr4 -0.00003 0.00003 -0.00008
Fr5 0.00020 0.00012 -0.00022
Fr6 0.00004 0.00012 -0.00017
Fr7 0.00483 0.00039 -0.00032
Fr8 0.00509 -0.00019 0.00035
Fr9 -0.00005 -0.00012 0.00017
Fr10 -0.00021 -0.00012 0.00022

Hg1 moved by -0.01500 0.00001 -0.00008; energy -174857.645785
Hg1 0.02890 0.00069 0.00036
Hg2 -0.01898 -0.00076 -0.00034
Fr1 0.00002 -0.00003 0.00008
Fr2 -0.00004 -0.00006 0.00009
Fr3 0.00004 0.00006 -0.00009
Fr4 -0.00002 0.00003 -0.00008
Fr5 0.00014 0.00011 -0.00021
Fr6 0.00004 0.00012 -0.00017
Fr7 -0.00510 0.00028 -0.00022
Fr8 -0.00482 -0.00021 0.00019
Fr9 -0.00004 -0.00012 0.00017
Fr10 -0.00013 -0.00011 0.00021

Hg1 moved by 0.00747 0.01300 0.00017; energy -174857.645879
Hg1 -0.01358 -0.02431 -0.00018
Hg2 0.00847 0.01587 0.00011
Fr1 0.00003 -0.00002 0.00008
Fr2 -0.00005 -0.00006 0.00009
Fr3 0.00005 0.00006 -0.00009
Fr4 -0.00003 0.00002 -0.00008
Fr5 0.00018 0.00014 -0.00022
Fr6 0.00004 0.00012 -0.00017
Fr7 0.00244 0.00448 -0.00033
Fr8 0.00268 0.00396 0.00040
Fr9 -0.00004 -0.00012 0.00017
Fr10 -0.00019 -0.00015 0.00022

Hg1 moved by -0.00747 -0.01300 -0.00017; energy -174857.645782
Hg1 0.01487 0.02473 0.00052
Hg2 -0.00999 -0.01617 -0.00046
Fr1 0.00002 -0.00003 0.00007
Fr2 -0.00004 -0.00005 0.00008
Fr3 0.00004 0.00005 -0.00008
Fr4 -0.00002 0.00003 -0.00008
Fr5 0.00015 0.00009 -0.00021
Fr6 0.00004 0.00012 -0.00017
Fr7 -0.00260 -0.00401 -0.00021
Fr8 -0.00229 -0.00456 0.00014
Fr9 -0.00004 -0.00011 0.00017
Fr10 -0.00015 -0.00008 0.00020

Hg1 moved by 0.00094 0.00040 0.01497; energy -174857.645916
Hg1 -0.00150 -0.00049 -0.01868
Hg2 0.00092 0.00028 0.00611
Fr1 0.00003 -0.00003 0.00007
Fr2 -0.00005 -0.00006 0.00010
Fr3 0.00005 0.00006 -0.00007
Fr4 -0.00003 0.00003 -0.00009
Fr5 0.00017 0.00012 -0.00061
Fr6 0.00004 0.00012 -0.00017
Fr7 0.00012 0.00032 0.00635
Fr8 0.00046 -0.00011 0.00694
Fr9 -0.00004 -0.00012 0.00019
Fr10 -0.00017 -0.00011 -0.00015

Hg1 moved by -0.00094 -0.00040 -0.01497; energy -174857.645885
Hg1 0.00226 0.00124 0.01900
Hg2 -0.00168 -0.00103 -0.00644
Fr1 0.00002 -0.00003 0.00009
Fr2 -0.00004 -0.00005 0.00007
Fr3 0.00004 0.00005 -0.00010
Fr4 -0.00002 0.00003 -0.00007
Fr5 0.00017 0.00011 0.00019
Fr6 0.00004 0.00012 -0.00018
Fr7 -0.00041 0.00021 -0.00690
Fr8 -0.00017 -0.00042 -0.00639
Fr9 -0.00004 -0.00012 0.00015
Fr10 -0.00017 -0.00012 0.00057

Fr1 moved by 0.01500 -0.00001 0.00008; energy -174857.646039
Hg1 0.00039 0.00038 0.00018
Hg2 -0.00039 -0.00038 -0.00017
Fr1 -0.00045 -0.00004 0.00010
Fr2 0.00020 -0.00004 0.00007
Fr3 0.00003 0.00006 -0.00009
Fr4 0.00021 0.00003 -0.00009
Fr5 0.00017 0.00012 -0.00021
Fr6 0.00005 0.00012 -0.00018
Fr7 -0.00014 0.00027 -0.00019
Fr8 0.00014 -0.00027 0.00019
Fr9 -0.00005 -0.00012 0.00018
Fr10 -0.00016 -0.00012 0.00021

Fr1 moved by -0.01500 0.00001 -0.00008; energy -174857.646038
Hg1 0.00036 0.00037 0.00015
Hg2 -0.00036 -0.00037 -0.00021
Fr1 0.00049 -0.00001 0.00005
Fr2 -0.00029 -0.00006 0.00010
Fr3 0.00006 0.00006 -0.00009
Fr4 -0.00026 0.00001 -0.00007
Fr5 0.00017 0.00012 -0.00021
Fr6 0.00003 0.00012 -0.00018
Fr7 -0.00014 0.00027 -0.00020
Fr8 0.00014 -0.00027 0.00020
Fr9 -0.00003 -0.00012 0.00017
Fr10 -0.00017 -0.00012 0.00021

Fr1 moved by 0.00747 0.01300 0.00017; energy -174857.646038
Hg1 0.00038 0.00038 0.00016
Hg2 -0.00038 -0.00038 -0.00017
Fr1 -0.00023 -0.00045 0.00009
Fr2 0.00009 0.00016 0.00008
Fr3 0.00004 0.00004 -0.00009
Fr4 0.00010 0.00024 -0.00008
Fr5 0.00017 0.00012 -0.00021
Fr6 0.00004 0.00012 -0.00017
Fr7 -0.00014 0.00027 -0.00019
Fr8 0.00014 -0.00027 0.00019
Fr9 -0.00005 -0.00013 0.00017
Fr10 -0.00017 -0.00011 0.00021

Fr1 moved by -0.00747 -0.01300 -0.00017; energy -174857.646039
Hg1 0.00037 0.00036 0.00014
Hg2 -0.00037 -0.00036 -0.00021
Fr1 0.00027 0.00040 0.00006
Fr2 -0.00017 -0.00028 0.00009
Fr3 0.00005 0.00007 -0.00009
Fr4 -0.00015 -0.00019 -0.00007
Fr5 0.00017 0.00011 -0.00021
Fr6 0.00004 0.00011 -0.00017
Fr7 -0.00014 0.00027 -0.00019
Fr8 0.00014 -0.00027 0.00020
Fr9 -0.00003 -0.00011 0.00017
Fr10 -0.00017 -0.00012 0.00021

Fr1 moved by 0.00094 0.00040 0.01497; energy -174857.645986
Hg1 0.00038 0.00037 0.00015
Hg2 -0.00038 -0.00037 -0.00018
Fr1 0.00004 0.00001 -0.00481
Fr2 -0.00005 -0.00008 0.00276
Fr3 0.00005 0.00006 -0.00035
Fr4 -0.00003 0.00001 0.00259
Fr5 0.00017 0.00012 -0.00021
Fr6 0.00004 0.00012 -0.00015
Fr7 -0.00014 0.00027 -0.00019
Fr8 0.00014 -0.00027 0.00022
Fr9 -0.00004 -0.00012 -0.00009
Fr10 -0.00017 -0.00012 0.00024

Fr1 moved by -0.00094 -0.00040 -0.01497; energy -174857.646026
Hg1 0.00037 0.00037 0.00018
Hg2 -0.00037 -0.00037 -0.00016
Fr1 0.00001 -0.00006 0.00497
Fr2 -0.00003 -0.00003 -0.00264
Fr3 0.00004 0.00005 0.00017
Fr4 -0.00001 0.00005 -0.00270
Fr5 0.00017 0.00012 -0.00022
Fr6 0.00004 0.00012 -0.00020
Fr7 -0.00014 0.00027 -0.00020
Fr8 0.00014 -0.00027 0.00017
Fr9 -0.00004 -0.00012 0.00044
Fr10 -0.00017 -0.00011 0.00019

Fr2 moved by 0.01500 -0.00001 0.00008; energy -174857.646039
Hg1 0.00037 0.00038 0.00018
Hg2 -0.00037 -0.00038 -0.00017
Fr1 0.00027 -0.00002 0.00007
Fr2 -0.00053 -0.00007 0.00011
Fr3 0.00005 0.00005 -0.00009
Fr4 -0.00004 0.00003 -0.00008
Fr5 0.00017 0.00012 -0.00021
Fr6 0.00004 0.00012 -0.00018
Fr7 -0.00014 0.00027 -0.00019
Fr8 0.00013 -0.00027 0.00019
Fr9 0.00022 -0.00011 0.00016
Fr10 -0.00018 -0.00012 0.00021

Fr2 moved by -0.01500 0.00001 -0.00008; energy -174857.646038
Hg1 0.00039 0.00038 0.00018
Hg2 -0.00039 -0.00038 -0.00018
Fr1 -0.00022 -0.00004 0.00009
Fr2 0.00044 -0.00004 0.00006
Fr3 0.00004 0.00006 -0.00009
Fr4 -0.00001 0.00003 -0.00008
Fr5 0.00017 0.00012 -0.00021
Fr6 0.00004 0.00012 -0.00018
Fr7 -0.00014 0.00027 -0.00019
Fr8 0.00014 -0.00027 0.00019
Fr9 -0.00030 -0.00013 0.00019
Fr10 -0.00016 -0.00012 0.00021

Fr2 moved by 0.00747 0.01300 0.00017; energy -174857.646039
Hg1 0.00037 0.00037 0.00016
Hg2 -0.00037 -0.00037 -0.00017
Fr1 0.00015 0.00019 0.00007
Fr2 -0.00030 -0.00049 0.00010
Fr3 0.00005 0.00006 -0.00009
Fr4 -0.00003 0.00001 -0.00007
Fr5 0.00017 0.00012 -0.00021
Fr6 0.00004 0.00012 -0.00017
Fr7 -0.00014 0.00027 -0.00019
Fr8 0.00014 -0.00027 0.00019
Fr9 0.00010 0.00011 0.00016
Fr10 -0.00017 -0.00012 0.00021

Fr2 moved by -0.00747 -0.01300 -0.00017; energy -174857.646038
Hg1 0.00038 0.00038 0.00018
Hg2 -0.00038 -0.00038 -0.00017
Fr1 -0.00011 -0.00024 0.00009
Fr2 0.00021 0.00038 0.00007
Fr3 0.00004 0.00005 -0.00009
Fr4 -0.00002 0.00004 -0.00008
Fr5 0.00017 0.00012 -0.00021
Fr6 0.00004 0.00012 -0.00018
Fr7 -0.00014 0.00027 -0.00019
Fr8 0.00014 -0.00027 0.00019
Fr9 -0.00018 -0.00035 0.00018
Fr10 -0.00016 -0.00011 0.00021

Fr2 moved by 0.00094 0.00040 0.01497; energy -174857.645994
Hg1 0.00038 0.00037 0.00018
Hg2 -0.00038 -0.00038 -0.00015
Fr1 0.00001 -0.00005 0.00280
Fr2 -0.00003 -0.00002 -0.00487
Fr3 0.00004 0.00005 -0.00006
Fr4 -0.00002 0.00003 -0.00034
Fr5 0.00017 0.00012 -0.00021
Fr6 0.00004 0.00012 -0.00017
Fr7 -0.00013 0.00027 -0.00021
Fr8 0.00013 -0.00027 0.00017
Fr9 -0.00005 -0.00014 0.00290
Fr10 -0.00017 -0.00011 -0.00004

Fr2 moved by -0.00094 -0.00040 -0.01497; energy -174857.646016
Hg1 0.00038 0.00038 0.00015
Hg2 -0.00038 -0.00037 -0.00019
Fr1 0.00003 -0.00001 -0.00260
Fr2 -0.00006 -0.00009 0.00504
Fr3 0.00005 0.00006 -0.00011
Fr4 -0.00003 0.00002 0.00018
Fr5 0.00017 0.00012 -0.00021
Fr6 0.00004 0.00012 -0.00018
Fr7 -0.00014 0.00027 -0.00017
Fr8 0.00014 -0.00027 0.00022
Fr9 -0.00003 -0.00010 -0.00260
Fr10 -0.00017 -0.00012 0.00047

Fr5 moved by 0.01500 -0.00001 0.00008; energy -174857.646038
Hg1 0.00041 0.00038 0.00017
Hg2 -0.00041 -0.00038 -0.00017
Fr1 0.00003 -0.00003 0.00008
Fr2 -0.00005 -0.00006 0.00009
Fr3 0.00004 0.00006 -0.00009
Fr4 -0.00002 0.00003 -0.00008
Fr5 -0.00035 0.00013 -0.00018
Fr6 0.00030 0.00013 -0.00019
Fr7 0.00012 0.00024 -0.00021
Fr8 0.00015 -0.00027 0.00019
Fr9 -0.00004 -0.00012 0.00018
Fr10 -0.00017 -0.00012 0.00022

Fr5 moved by -0.01500 0.00001 -0.00008; energy -174857.646039
Hg1 0.00035 0.00037 0.00017
Hg2 -0.00034 -0.00037 -0.00017
Fr1 0.00002 -0.00003 0.00008
Fr2 -0.00004 -0.00006 0.00009
Fr3 0.00005 0.00005 -0.00009
Fr4 -0.00003 0.00003 -0.00008
Fr5 0.00068 0.00009 -0.00025
Fr6 -0.00022 0.00011 -0.00016
Fr7 -0.00039 0.00030 -0.00017
Fr8 0.00012 -0.00027 0.00020
Fr9 -0.00004 -0.00012 0.00017
Fr10 -0.00017 -0.00012 0.00021

Fr5 moved by 0.00747 0.01300 0.00017; energy -174857.646038
Hg1 0.00039 0.00040 0.00016
Hg2 -0.00039 -0.00041 -0.00016
Fr1 0.00002 -0.00002 0.00008
Fr2 -0.00004 -0.00006 0.00008
Fr3 0.00004 0.00005 -0.00008
Fr4 -0.00002 0.00003 -0.00008
Fr5 -0.00008 -0.00035 -0.00018
Fr6 0.00018 0.00035 -0.00018
Fr7 -0.00003 0.00050 -0.00021
Fr8 0.00014 -0.00026 0.00019
Fr9 -0.00004 -0.00012 0.00017
Fr10 -0.00017 -0.00012 0.00022

Fr5 moved by -0.00747 -0.01300 -0.00017; energy -174857.646038
Hg1 0.00036 0.00035 0.00016
Hg2 -0.00036 -0.00034 -0.00017
Fr1 0.00002 -0.00003 0.00008
Fr2 -0.00004 -0.00005 0.00009
Fr3 0.00005 0.00006 -0.00009
Fr4 -0.00003 0.00002 -0.00008
Fr5 0.00041 0.00058 -0.00025
Fr6 -0.00010 -0.00011 -0.00016
Fr7 -0.00024 0.00003 -0.00017
Fr8 0.00013 -0.00028 0.00020
Fr9 -0.00004 -0.00012 0.00017
Fr10 -0.00017 -0.00011 0.00022

Fr5 moved by 0.00094 0.00040 0.01497; energy -174857.646009
Hg1 0.00038 0.00038 -0.00023
Hg2 -0.00037 -0.00037 -0.00054
Fr1 0.00002 -0.00003 0.00009
Fr2 -0.00004 -0.00006 0.00009
Fr3 0.00005 0.00006 -0.00034
Fr4 -0.00002 0.00002 -0.00005
Fr5 0.00020 0.00016 -0.00470
Fr6 0.00003 0.00010 0.00239
Fr7 -0.00016 0.00024 0.00271
Fr8 0.00013 -0.00027 0.00018
Fr9 -0.00004 -0.00012 0.00015
Fr10 -0.00017 -0.00012 0.00026

Fr5 moved by -0.00094 -0.00040 -0.01497; energy -174857.646009
Hg1 0.00038 0.00038 0.00056
Hg2 -0.00038 -0.00039 0.00020
Fr1 0.00002 -0.00003 0.00007
Fr2 -0.00004 -0.00005 0.00008
Fr3 0.00004 0.00005 0.00018
Fr4 -0.00002 0.00003 -0.00010
Fr5 0.00014 0.00007 0.00428
Fr6 0.00005 0.00014 -0.00279
Fr7 -0.00011 0.00030 -0.00305
Fr8 0.00014 -0.00027 0.00021
Fr9 -0.00004 -0.00012 0.00020
Fr10 -0.00017 -0.00012 0.00017

Fr6 moved by 0.01500 -0.00001 0.00008; energy -174857.646041
Hg1 0.00038 0.00037 0.00017
Hg2 -0.00038 -0.00037 -0.00017
Fr1 0.00003 -0.00003 0.00008
Fr2 -0.00004 -0.00005 0.00009
Fr3 0.00030 0.00007 -0.00010
Fr4 -0.00004 0.00003 -0.00008
Fr5 0.00043 0.00012 -0.00022
Fr6 -0.00047 0.00010 -0.00015
Fr7 -0.00014 0.00027 -0.00019
Fr8 0.00014 -0.00027 0.00019
Fr9 -0.00004 -0.00012 0.00017
Fr10 -0.00017 -0.00012 0.00021

Fr6 moved by -0.01500 0.00001 -0.00008; energy -174857.646036
Hg1 0.00037 0.00038 0.00016
Hg2 -0.00037 -0.00038 -0.00016
Fr1 0.00002 -0.00003 0.00008
Fr2 -0.00005 -0.00006 0.00008
Fr3 -0.00021 0.00005 -0.00007
Fr4 -0.00001 0.00003 -0.00008
Fr5 -0.00009 0.00010 -0.00020
Fr6 0.00055 0.00014 -0.00020
Fr7 -0.00014 0.00027 -0.00019
Fr8 0.00014 -0.00027 0.00019
Fr9 -0.00004 -0.00012 0.00018
Fr10 -0.00017 -0.00012 0.00021

Fr6 moved by 0.00747 0.01300 0.00017; energy -174857.646042
Hg1 0.00038 0.00038 0.00018
Hg2 -0.00038 -0.00038 -0.00017
Fr1 0.00003 -0.00002 0.00008
Fr2 -0.00004 -0.00005 0.00009
Fr3 0.00018 0.00028 -0.00010
Fr4 -0.00003 0.00001 -0.00008
Fr5 0.00031 0.00034 -0.00022
Fr6 -0.00023 -0.00033 -0.00016
Fr7 -0.00014 0.00027 -0.00019
Fr8 0.00014 -0.00027 0.00019
Fr9 -0.00004 -0.00012 0.00018
Fr10 -0.00017 -0.00012 0.00021

Fr6 moved by -0.00747 -0.01300 -0.00017; energy -174857.646035
Hg1 0.00038 0.00038 0.00017
Hg2 -0.00038 -0.00037 -0.00017
Fr1 0.00002 -0.00003 0.00008
Fr2 -0.00005 -0.00006 0.00009
Fr3 -0.00009 -0.00017 -0.00008
Fr4 -0.00002 0.00004 -0.00008
Fr5 0.00003 -0.00011 -0.00020
Fr6 0.00031 0.00056 -0.00020
Fr7 -0.00014 0.00027 -0.00019
Fr8 0.00014 -0.00027 0.00019
Fr9 -0.00004 -0.00012 0.00018
Fr10 -0.00017 -0.00012 0.00022

Fr6 moved by 0.00094 0.00040 0.01497; energy -174857.645965
Hg1 0.00038 0.00037 0.00018
Hg2 -0.00038 -0.00037 -0.00015
Fr1 0.00002 -0.00003 0.00010
Fr2 -0.00004 -0.00005 0.00009
Fr3 0.00003 0.00003 0.00265
Fr4 -0.00002 0.00003 -0.00034
Fr5 0.00016 0.00009 0.00240
Fr6 0.00006 0.00016 -0.00510
Fr7 -0.00014 0.00027 -0.00040
Fr8 0.00014 -0.00027 0.00022
Fr9 -0.00004 -0.00012 0.00017
Fr10 -0.00017 -0.00012 0.00019

Fr6 moved by -0.00094 -0.00040 -0.01497; energy -174857.646046
Hg1 0.00038 0.00037 0.00017
Hg2 -0.00038 -0.00037 -0.00020
Fr1 0.00002 -0.00002 0.00005
Fr2 -0.00004 -0.00006 0.00008
Fr3 0.00006 0.00008 -0.00286
Fr4 -0.00003 0.00002 0.00019
Fr5 0.00018 0.00014 -0.00278
Fr6 0.00002 0.00008 0.00476
Fr7 -0.00014 0.00027 0.00001
Fr8 0.00014 -0.00027 0.00017
Fr9 -0.00004 -0.00012 0.00017
Fr10 -0.00017 -0.00012 0.00024

Fr7 moved by 0.01500 -0.00001 0.00008; energy -174857.645948
Hg1 0.00534 0.00036 0.00023
Hg2 0.00458 -0.00030 -0.00004
Fr1 0.00002 -0.00003 0.00007
Fr2 -0.00004 -0.00005 0.00009
Fr3 0.00004 0.00005 -0.00009
Fr4 -0.00002 0.00003 -0.00008
Fr5 0.00042 0.00009 -0.00024
Fr6 0.00004 0.00012 -0.00018
Fr7 -0.00972 0.00025 -0.00032
Fr8 -0.00047 -0.00028 0.00016
Fr9 -0.00004 -0.00012 0.00018
Fr10 -0.00016 -0.00011 0.00021

Fr7 moved by -0.01500 0.00001 -0.00008; energy -174857.645992
Hg1 -0.00459 0.00026 0.00026
Hg2 -0.00533 -0.00033 -0.00013
Fr1 0.00002 -0.00003 0.00008
Fr2 -0.00004 -0.00006 0.00008
Fr3 0.00005 0.00006 -0.00008
Fr4 -0.00002 0.00003 -0.00008
Fr5 -0.00009 0.00014 -0.00019
Fr6 0.00004 0.00012 -0.00017
Fr7 0.00945 0.00030 -0.00036
Fr8 0.00074 -0.00025 0.00021
Fr9 -0.00004 -0.00012 0.00017
Fr10 -0.00018 -0.00012 0.00022

Fr7 moved by 0.00747 0.01300 0.00017; energy -174857.645954
Hg1 0.00285 0.00465 0.00023
Hg2 0.00215 0.00386 0.00000
Fr1 0.00002 -0.00003 0.00008
Fr2 -0.00004 -0.00005 0.00009
Fr3 0.00004 0.00005 -0.00009
Fr4 -0.00002 0.00003 -0.00008
Fr5 0.00027 0.00035 -0.00024
Fr6 0.00004 0.00012 -0.00017
Fr7 -0.00493 -0.00797 -0.00036
Fr8 -0.00018 -0.00078 0.00016
Fr9 -0.00004 -0.00012 0.00017
Fr10 -0.00016 -0.00011 0.00021

Fr7 moved by -0.00747 -0.01300 -0.00017; energy -174857.645987
Hg1 -0.00220 -0.00384 0.00027
Hg2 -0.00281 -0.00467 -0.00019
Fr1 0.00002 -0.00003 0.00008
Fr2 -0.00004 -0.00006 0.00008
Fr3 0.00005 0.00006 -0.00008
Fr4 -0.00002 0.00003 -0.00008
Fr5 0.00006 -0.00012 -0.00020
Fr6 0.00004 0.00012 -0.00017
Fr7 0.00467 0.00851 -0.00031
Fr8 0.00045 0.00025 0.00021
Fr9 -0.00004 -0.00012 0.00017
Fr10 -0.00018 -0.00013 0.00022

Fr7 moved by 0.00094 0.00040 0.01497; energy -174857.645851
Hg1 0.00061 0.00041 0.00687
Hg2 -0.00001 -0.00019 0.00654
Fr1 0.00002 -0.00003 0.00008
Fr2 -0.00004 -0.00006 0.00006
Fr3 0.00004 0.00005 -0.00011
Fr4 -0.00002 0.00003 -0.00005
Fr5 0.00015 0.00008 0.00264
Fr6 0.00004 0.00012 -0.00037
Fr7 -0.00063 0.00015 -0.02019
Fr8 0.00005 -0.00034 0.00412
Fr9 -0.00004 -0.00012 0.00019
Fr10 -0.00017 -0.00012 0.00020

Fr7 moved by -0.00094 -0.00040 -0.01497; energy -174857.645936
Hg1 0.00016 0.00035 -0.00639
Hg2 -0.00072 -0.00054 -0.00676
Fr1 0.00002 -0.00003 0.00008
Fr2 -0.00004 -0.00005 0.00011
Fr3 0.00005 0.00006 -0.00006
Fr4 -0.00002 0.00003 -0.00010
Fr5 0.00019 0.00015 -0.00312
Fr6 0.00004 0.00012 0.00004
Fr7 0.00032 0.00036 0.01949
Fr8 0.00022 -0.00020 -0.00366
Fr9 -0.00004 -0.00012 0.00015
Fr10 -0.00017 -0.00012 0.00022
```

The force constants are Φ(iα, jβ) = −ΔF(jβ)/Δu(iα), with the forces at rest taken off. In the first cell the force on Hg1 changes by -0.02854 eV/Å along its shift, so its spring that way is 0.02854/0.015 = 1.903 eV/Å² from this one sense. The two senses are averaged, and symmetry supplies the other atoms.

An exact Φ is symmetric, and each row sums to zero over the atoms, since moving the whole crystal costs nothing. The raw one is asymmetric by 0.00016 eV/Å² in root mean square and 0.0012 at most, and its sums miss zero by up to 0.0021. Both faults were taken out. That repair, weighted by the masses and applied to a mode's eigenvector, measures the mode's noise, which is taken as no less than the root-mean-square asymmetry divided by the mode's mean mass, weighted by the squared displacements. For the lowest mode its size is 2.38e-06 eV/Å²/amu, which is worth 521.47 × √2.38e-06 = 0.8 cm⁻¹. A mode whose frequency is under its own noise can't be told from zero.

Each site's own block of Φ gives the springs that hold it when all other atoms stand still, and the frequencies at which it would rattle alone:

| Site | Atoms | Principal springs (eV/Å²) | Lone frequencies (cm⁻¹) |
| --- | --- | --- | --- |
| Hg1 | 2 | 1.26 1.88 1.90 | 41 51 51 |
| Fr1 | 2 | 0.03 0.03 0.33 | 6 6 20 |
| Fr2 | 2 | 0.03 0.03 0.33 | 6 6 20 |
| Fr5 | 2 | 0.03 0.04 0.30 | 6 7 19 |
| Fr6 | 2 | 0.03 0.04 0.33 | 6 7 20 |
| Fr7 | 2 | 0.63 0.64 1.33 | 28 28 40 |

## The modes

Where an element has no stable isotope, one isotope's mass is used: Fr-223. Dividing Φ by the square roots of the two masses gives the dynamical matrix, whose eigenvalues are the squared frequencies. Three are the crystal's rigid translations, which leaves 33 optical modes. The matrix was first split by the point group's representations, so that each mode has a label however close two frequencies lie. By symmetry the optical modes are 18Ag, allowed in Raman spectra alone; 15Au, allowed in infrared spectra alone.

For the highest mode the eigenvalue is 0.0157 eV/Å²/amu, and 521.47 × √0.0157 = 65.3 cm⁻¹. The number of atoms that take part is the inverse of the sum of the squares of their shares of the kinetic energy.

| Mode | cm⁻¹ | THz | Symmetry | Allowed in | Atoms taking part | Kinetic energy and motion |
| --- | --- | --- | --- | --- | --- | --- |
| 1 | 2.4 | 0.07 | Au | infrared | 8.2 | Fr 80%, Hg 20% |
| 2 | 2.4 | 0.07 | Au | infrared | 8.3 | Fr 80%, Hg 20% |
| 3 | 3.0 | 0.09 | Ag | Raman | 6.1 | Fr 100% |
| 4 | 3.1 | 0.09 | Ag | Raman | 5.9 | Fr 100% |
| 5 | 4.8 | 0.14 | Au | infrared | 7.6 | Fr 92% |
| 6 | 4.9 | 0.15 | Au | infrared | 7.0 | Fr 92% |
| 7 | 5.6 | 0.17 | Ag | Raman | 6.7 | Fr 100% |
| 8 | 5.7 | 0.17 | Ag | Raman | 6.6 | Fr 100% |
| 9 | 6.6 | 0.20 | Au | infrared | 8.4 | Fr 77%, Hg 23% |
| 10 | 7.0 | 0.21 | Au | infrared | 6.1 | Fr 97% |
| 11 | 7.1 | 0.21 | Au | infrared | 6.2 | Fr 96% |
| 12 | 7.6 | 0.23 | Ag | Raman | 5.9 | Fr 100% |
| 13 | 7.8 | 0.23 | Ag | Raman | 6.0 | Fr 100% |
| 14 | 8.2 | 0.25 | Ag | Raman | 6.2 | Fr 100% |
| 15 | 8.5 | 0.26 | Au | infrared | 6.3 | Fr 98% |
| 16 | 8.7 | 0.26 | Au | infrared | 6.2 | Fr 99% |
| 17 | 8.8 | 0.26 | Ag | Raman | 7.0 | Fr 100% |
| 18 | 9.1 | 0.27 | Ag | Raman | 6.7 | Fr 100% |
| 19 | 13.7 | 0.41 | Au | infrared | 8.0 | Fr 89% |
| 20 | 16.4 | 0.49 | Ag | Raman | 5.7 | Fr 100% |
| 21 | 20.7 | 0.62 | Au | infrared | 6.6 | Fr 96% |
| 22 | 24.0 | 0.72 | Ag | Raman | 6.0 | Fr 100% |
| 23 | 26.9 | 0.81 | Ag | Raman | 2.0 | Fr 100% |
| 24 | 27.0 | 0.81 | Ag | Raman | 2.0 | Fr 100% |
| 25 | 27.2 | 0.82 | Au | infrared | 6.0 | Fr 99% |
| 26 | 29.1 | 0.87 | Ag | Raman | 5.8 | Fr 100% |
| 27 | 41.0 | 1.23 | Au | infrared | 4.0 | Hg 52%, Fr 48% |
| 28 | 41.4 | 1.24 | Au | infrared | 4.0 | Hg 52%, Fr 48% |
| 29 | 44.4 | 1.33 | Ag | Raman | 2.1 | Fr 100% |
| 30 | 47.7 | 1.43 | Ag | Raman | 2.0 | Hg 100% |
| 31 | 48.9 | 1.46 | Au | infrared | 4.1 | Fr 55%, Hg 45% |
| 32 | 65.0 | 1.95 | Ag | Raman | 2.0 | Hg 100% |
| 33 | 65.3 | 1.96 | Ag | Raman | 2.0 | Hg 100% |

The eigenvectors of the lowest and highest modes follow, weighted by mass and of unit length, with one partner of any degenerate set:

| Atom | 2 cm⁻¹ (Au) | 2 cm⁻¹ (Au) | 3 cm⁻¹ (Ag) | 65 cm⁻¹ (Ag) | 65 cm⁻¹ (Ag) |
| --- | --- | --- | --- | --- | --- |
| Hg1 | -0.291 0.115 -0.001 | -0.131 -0.292 -0.004 | 0.001 0.000 0.000 | 0.074 0.703 0.010 | 0.703 -0.074 0.006 |
| Hg2 | -0.291 0.115 -0.001 | -0.131 -0.292 -0.004 | -0.001 0.000 0.000 | -0.074 -0.703 -0.010 | -0.703 0.074 -0.006 |
| Fr1 | 0.386 -0.168 0.002 | 0.155 0.383 0.006 | -0.160 -0.036 -0.003 | 0.000 0.000 0.000 | 0.000 0.000 0.000 |
| Fr2 | 0.270 -0.115 0.001 | 0.112 0.271 0.004 | -0.402 -0.094 -0.007 | 0.000 0.000 0.000 | 0.000 0.000 0.000 |
| Fr3 | 0.270 -0.115 0.001 | 0.112 0.271 0.004 | 0.402 0.094 0.007 | 0.000 0.000 0.000 | 0.000 0.000 0.000 |
| Fr4 | 0.386 -0.168 0.002 | 0.155 0.383 0.006 | 0.160 0.036 0.003 | 0.000 0.000 0.000 | 0.000 0.000 0.000 |
| Fr5 | -0.143 0.076 -0.001 | -0.044 -0.144 -0.002 | 0.292 0.088 0.007 | 0.000 -0.001 0.000 | -0.001 0.000 0.000 |
| Fr6 | 0.069 -0.021 0.000 | 0.038 0.072 0.001 | 0.443 0.112 0.009 | 0.000 0.000 0.000 | 0.000 0.000 0.000 |
| Fr7 | -0.305 0.120 -0.001 | -0.137 -0.305 -0.005 | 0.008 0.002 0.000 | -0.001 0.001 0.004 | 0.000 -0.001 0.003 |
| Fr8 | -0.305 0.120 -0.001 | -0.137 -0.305 -0.005 | -0.008 -0.002 0.000 | 0.001 -0.001 -0.004 | 0.000 0.001 -0.003 |
| Fr9 | 0.069 -0.021 0.000 | 0.038 0.072 0.001 | -0.443 -0.112 -0.009 | 0.000 0.000 0.000 | 0.000 0.000 0.000 |
| Fr10 | -0.143 0.076 -0.001 | -0.044 -0.144 -0.002 | -0.292 -0.088 -0.007 | 0.000 0.001 0.000 | 0.001 0.000 0.000 |

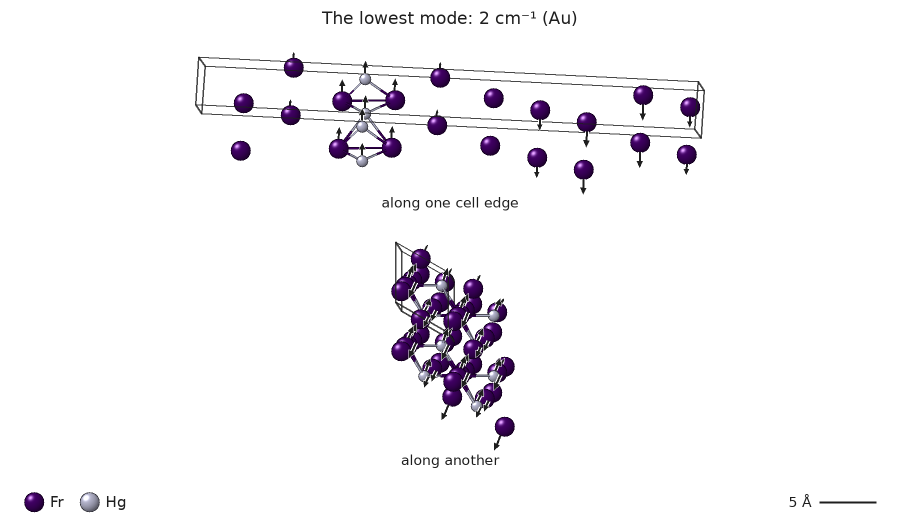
The lowest mode of polymorph S147 of Fr5Hg, at 2 cm⁻¹ (Au). Its kinetic energy and motion: Fr 80%, Hg 20%. The arrows give the atoms' displacements, much enlarged and seen along two edges of the cell. Those under 15% of the largest are left out.

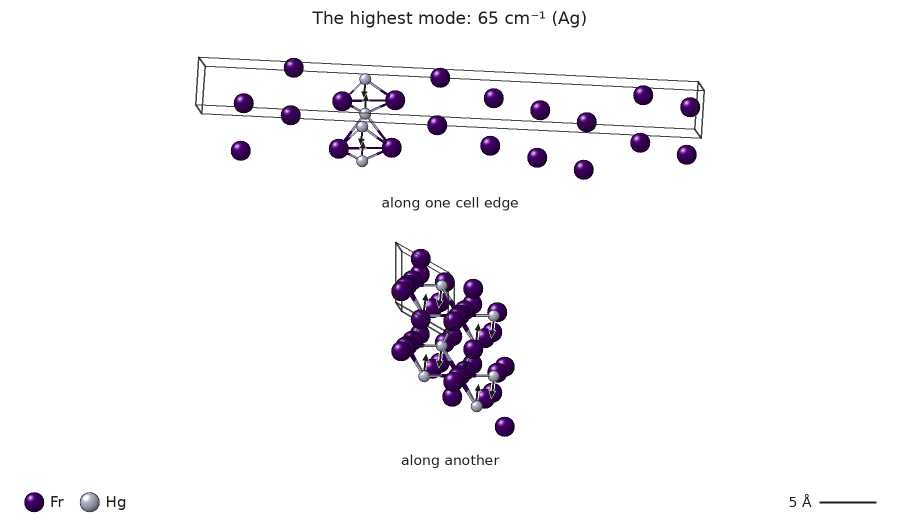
The highest mode of polymorph S147 of Fr5Hg, at 65 cm⁻¹ (Ag). Its kinetic energy and motion: Hg 100%. The arrows give the atoms' displacements, much enlarged and seen along two edges of the cell. Those under 15% of the largest are left out.

## Convergence and error bars

To test the settings, a mode was frozen in, by 0.03 Å for the atom that moves most, in both senses. The table has its normal coordinate Q in Å √amu, and the returned forces projected on it, in eV/(Å √amu). The frequency is 521.47 times the root of (F₋ − F₊)/2Q.

| Mode | k-mesh | Cutoff (eV) | Q | F₊ | F₋ | cm⁻¹ |
| --- | --- | --- | --- | --- | --- | --- |
| 2 cm⁻¹ (Au) | 8×8×1 | 500 | 1.06487 | -0.000023 | 0.000023 | 2.41 |
| 2 cm⁻¹ (Au) | 11×11×2 | 500 | 1.06487 | -0.000023 | 0.000023 | 2.44 |
| 2 cm⁻¹ (Au) | 8×8×1 | 650 | 1.06487 | -0.000023 | 0.000023 | 2.41 |
| 65 cm⁻¹ (Ag) | 8×8×1 | 500 | 0.60089 | -0.009675 | 0.009295 | 65.52 |
| 65 cm⁻¹ (Ag) | 11×11×2 | 500 | 0.60089 | -0.010076 | 0.008940 | 65.60 |
| 65 cm⁻¹ (Ag) | 8×8×1 | 650 | 0.60089 | -0.009660 | 0.009288 | 65.48 |

So the mode at 2 cm⁻¹ (Au) moves by 0.03 for the finer mesh, 0.00 for the higher cutoff, 0.00 for freezing the mode in place of single atoms and 0.13 for the noise in the force constants, which add in quadrature to ±0.2 cm⁻¹.

So the mode at 65 cm⁻¹ (Ag) moves by 0.08 for the finer mesh, 0.04 for the higher cutoff, 0.24 for freezing the mode in place of single atoms and 0.00 for the noise in the force constants, which add in quadrature to ±0.3 cm⁻¹.

The error bars are numerical, and rounded up. They leave out the functional's own error, which is usually the larger, and all effects of temperature.

## Against the learned potential

The search kept no frequencies for this cell, so they can't be compared.

```
Our DFT code, r²SCAN+rVV10, a relaxation of the cell and the atoms: 12 atoms (P-1 at rest), 8×8×1 k-points, 500 eV, 131 s on one NVIDIA H100 GPU
Our DFT code, r²SCAN+rVV10, the forces and stress at rest: 12 atoms (P-1 at rest), 8×8×1 k-points, 500 eV, 22 s on one NVIDIA H100 GPU
Our DFT code, r²SCAN+rVV10, the forces of a displaced cell: 12 atoms (P-1 at rest), 8×8×1 k-points, 500 eV, 26 s (median of 36 runs) on one NVIDIA H100 GPU
Our DFT code, r²SCAN+rVV10, the forces of a frozen mode: 12 atoms (P-1 at rest), 8×8×1 k-points, 500 eV, 24 s (median of 4 runs) on one NVIDIA H100 GPU
Our DFT code, r²SCAN+rVV10, the forces of a frozen mode: 12 atoms (P-1 at rest), 11×11×2 k-points, 500 eV, 55 s (median of 4 runs) on one NVIDIA H100 GPU
Our DFT code, r²SCAN+rVV10, the forces of a frozen mode: 12 atoms (P-1 at rest), 8×8×1 k-points, 650 eV, 36 s (median of 4 runs) on one NVIDIA H100 GPU
```

## Limits

Only Γ was calculated, so these modes say nothing of distortions that enlarge the cell. They are harmonic, at 0 K.
